# The orderings of MgAlAt5 on framework F2

The nominal charges in MgAlAt5 are Mg +2, Al +3 and At -1. This lists ways in which its elements can be arranged on one framework, each relaxed, atoms and cell together. These energies come from the open learned potential PET-MAD (pet-mad-s v1.6.0), an open potential that learned r²SCAN, not from DFT, and are for static structures at zero pressure.

Framework F2 was taken from state S6. In its cell of 28 atoms, Mg and Al share sites, which gives 70 arrangements. With the shared sites taken as alike it has space group P21/c, and 4 symmetry operations map the cell on itself. Symmetry leaves 22 distinct ones, and all were relaxed.

The mean cell, in Å and degrees: a 7.675, b 11.036, c 15.075, α 73.8, β 89.7, γ 89.4
Its other atoms, in fractional coordinates:
At 0.755 0.488 0.561
At 0.736 0.495 0.056
At 0.240 0.552 0.427
At 0.256 0.550 0.931
At 0.169 0.952 0.310
At 0.188 0.365 0.716
At 0.331 0.162 0.518
At 0.162 0.164 0.020
At 0.854 0.272 0.381
At 0.647 0.270 0.883
At 0.333 0.942 0.813
At 0.316 0.367 0.217
At 0.832 0.093 0.678
At 0.665 0.096 0.174
At 0.666 0.879 0.468
At 0.827 0.878 0.964
At 0.145 0.769 0.609
At 0.351 0.771 0.103
At 0.816 0.679 0.267
At 0.683 0.675 0.772
The shared sites:
1 0.044 0.334 0.534
2 0.452 0.329 0.035
3 0.954 0.707 0.457
4 0.540 0.712 0.951
5 0.171 0.174 0.353
6 0.329 0.170 0.854
7 0.824 0.869 0.634
8 0.668 0.870 0.132

Each line gives the elements on the shared sites in that order, the space group before relaxing if it isn't P1, the number of arrangements that symmetry makes the same as this one, the relaxed volume in Å³/atom, and the energy in meV per atom above the lowest state of MgAlAt5 that the search found. 

Al Mg Al Mg Al Mg Mg Al, ×4, 43.17, +55.3
Mg Mg Mg Mg Al Al Al Al, P21/c, ×1, 44.44, +4.0
Al Mg Mg Al Mg Al Al Mg, P21, ×2, 46.17, +27.3
Mg Mg Mg Al Al Mg Al Al, ×4, 43.82, +29.8
Al Mg Al Al Al Mg Mg Mg, ×4, 43.06, +64.8
Mg Mg Al Al Mg Mg Al Al, Pc, ×2, 43.33, +55.9
Al Al Al Al Mg Mg Mg Mg, P21/c, ×1, 41.89, +71.0
Al Mg Mg Al Mg Mg Al Al, ×4, 43.76, +45.9
Al Mg Mg Mg Mg Al Al Al, ×4, 44.98, +18.5
Al Mg Al Mg Al Mg Al Mg, P-1, ×2, 42.70, +67.1
Al Mg Al Al Mg Mg Mg Al, ×4, 42.84, +63.1
Mg Mg Al Al Al Al Mg Mg, Pc, ×2, 44.09, +37.2
Al Mg Mg Al Al Mg Al Mg, ×4, 43.85, +44.1
Mg Mg Al Al Al Mg Al Mg, ×4, 43.78, +45.1
Al Mg Al Mg Mg Mg Al Al, ×4, 45.02, +51.4
Al Mg Al Mg Mg Al Mg Al, P-1, ×2, 43.27, +44.0
Al Mg Mg Mg Al Mg Al Al, ×4, 44.26, +30.4
Mg Mg Al Mg Al Mg Al Al, ×4, 43.78, +35.1
Al Mg Al Al Mg Mg Al Mg, ×4, 43.63, +64.7
Mg Mg Al Al Al Mg Mg Al, ×4, 44.69, +39.3
Al Mg Al Al Mg Al Mg Mg, ×4, 42.94, +56.3
Al Mg Mg Al Al Mg Mg Al, P21, ×2, 43.32, +47.9

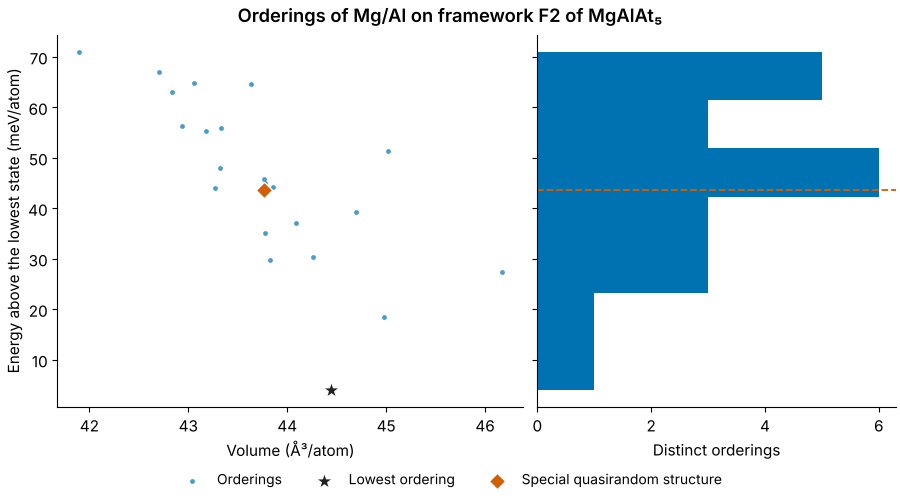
The 22 distinct orderings of Mg/Al in the 28-atom cell of framework F2 lie from +4.0 to +71.0 meV/atom once relaxed. The special quasirandom structure lies at +43.5. The mean over all arrangements is +45.8.
